# Adsorption of small molecules: Al3Co2Cu9B2P2Cl36, polymorph F2

The nominal charges in Al3Co2Cu9B2P2Cl36 are Al +3, Co +3, Cu +1, B +3, P +3 and Cl -1.

## Set-up

The slabs are cut from polymorph F2, in its state F2-1, as DFT relaxed it. Its indices are those of the surface energies.

The adsorption energy is E = E_both − E_slab − E_molecule, which is negative where the molecule binds. It bears on how the crystal takes to air, and on its use as a sensor or a catalyst.

The face is (010), on its best cut. It is the upper side of the (010) slab, whose other side differs and isn't searched. It is in a slab of 54 atoms whose surface cell is 11.38 by 11.81 Å at 112.9°, with one molecule in it. The sites are searched in PET-MAD, an open machine-learned potential trained on r²SCAN, with the D3 dispersion correction added. In each try the molecule is turned at random, lowered at a random place until it touches, and relaxed together with 12 of the slab's atoms. Those over 4 Å under the top are held. So are the magnetic atoms and their nearest neighbours, out to 1.15 times each one's shortest distance, where PET-OMat had relaxed them, since PET-MAD has no spin. Any binding to them is therefore unsure, in either direction. Water is also started split, as OH and H. A molecule counts as split if its own bonds have changed. After each try the molecule is taken away and the face relaxed again. If that lies over 0.05 eV under the clean face, the molecule has also set off a change of the face, and E_slab is the changed face's energy. A try doesn't count if it gains over 6 eV, if it only swaps an H with the slab, or if the molecule or a piece of it ends over 4.5 Å from the slab.

## The search

PET-MAD returned −214.5967 eV for the clean slab, and the following for the molecules alone.

| Molecule | Energy (eV) | Bonds (Å) |
| --- | --- | --- |
| H₂O | −15.3019 | O–H 0.96, O–H 0.96 |
| CO₂ | −24.7570 | C–O 1.16, C–O 1.16 |
| CO | −16.0395 | O–C 1.13 |
| NH₃ | −20.7768 | N–H 1.01, N–H 1.01, N–H 1.01 |

### H₂O

The contacts are the shortest distance from each of the molecule's elements to the slab, and name the molecule's atom first. The height is its mean above the face's outermost atom.

| Started | Ended | Energy (eV) | E_slab (eV) | Adsorption energy (eV) | Its bonds (Å) | Closest contacts (Å) | Height (Å) | Face's largest move (Å) | Counts |
| --- | --- | --- | --- | --- | --- | --- | --- | --- | --- |
| split | split | −230.6207 | −214.5967 | −0.722 | O–H 0.96 | H–Cl 1.28, O–B 1.33 | −0.43 | 1.82 | yes |
| split | whole | −230.5369 | −214.5967 | −0.638 | O–H 0.96, O–H 0.97 | O–Cu 2.15, H–Cl 2.37 | −0.32 | 0.60 | yes |
| split | whole | −230.5331 | −214.5967 | −0.634 | O–H 0.96, O–H 0.97 | O–Cu 2.14, H–Cl 2.35 | −0.34 | 0.59 | yes, though still falling |
| whole | whole | −230.3895 | −214.5967 | −0.491 | O–H 0.96, O–H 0.96 | O–Cu 2.20, H–Cu 2.55 | −0.22 | 0.30 | yes |
| whole | whole | −230.3882 | −214.5967 | −0.490 | O–H 0.96, O–H 0.96 | O–Cu 2.21, H–Cu 2.54 | −0.24 | 0.31 | yes |
| split | whole | −230.3867 | −214.5967 | −0.488 | O–H 0.96, O–H 0.96 | O–Cu 2.20, H–Cu 2.53 | −0.28 | 0.30 | yes |
| whole | whole | −230.3220 | −214.5967 | −0.423 | O–H 0.96, O–H 0.97 | H–Cl 2.48, O–Cl 3.18 | −1.99 | 0.14 | yes |
| split | whole | −230.3219 | −214.5967 | −0.423 | O–H 0.96, O–H 0.97 | H–Cl 2.47, O–Cl 3.20 | −1.98 | 0.12 | yes |
| whole | whole | −230.2520 | −214.5967 | −0.353 | O–H 0.96, O–H 0.96 | H–Cl 2.51, O–Cl 3.33 | −1.14 | 0.10 | yes |
| whole | whole | −230.1748 | −214.5967 | −0.276 | O–H 0.96, O–H 0.96 | H–Cl 2.59, O–Cl 3.42 | −0.82 | 0.12 | yes |
| split | whole | −230.1546 | −214.5967 | −0.256 | O–H 0.96, O–H 0.96 | H–Cl 2.70, O–Cl 3.49 | −0.99 | 1.59 | yes |
| whole | whole | −230.1207 | −214.5967 | −0.222 | O–H 0.96, O–H 0.96 | H–Cl 2.82, O–Cl 3.60 | 0.12 | 0.11 | yes |
| split | whole | −230.0993 | −214.5967 | −0.201 | O–H 0.96, O–H 0.96 | H–Cl 2.79, O–Cl 3.50 | −0.82 | 0.18 | yes |
| whole | whole | −230.0926 | −214.5967 | −0.194 | O–H 0.96, O–H 0.96 | H–Cl 2.94, O–Cl 3.69 | 0.16 | 0.10 | yes |
| whole | whole | −230.0807 | −214.5967 | −0.182 | O–H 0.96, O–H 0.97 | H–Cl 2.21, O–B 2.33 | 0.73 | 0.34 | yes, though still falling |
| whole | whole | −230.0782 | −214.5967 | −0.180 | O–H 0.96, O–H 0.96 | H–Cl 2.66, O–Cl 3.41 | −0.64 | 0.06 | yes |
| split | whole | −230.0622 | −214.5967 | −0.164 | O–H 0.96, O–H 0.96 | H–Cl 3.00, O–Cl 3.62 | 1.37 | 0.09 | yes |
| whole | whole | −230.0444 | −214.5967 | −0.146 | O–H 0.96, O–H 0.96 | H–Cl 3.01, O–Cl 3.62 | 2.18 | 0.10 | yes |
| whole | whole | −230.0323 | −214.5967 | −0.134 | O–H 0.96, O–H 0.96 | H–Cl 2.96, O–Cl 3.59 | 0.74 | 0.11 | yes |
| whole | whole | −230.0255 | −214.5967 | −0.127 | O–H 0.96, O–H 0.96 | H–Cl 2.86, O–Cl 3.51 | 1.47 | 0.16 | yes |
| whole | whole | −230.0229 | −214.5967 | −0.124 | O–H 0.96, O–H 0.96 | H–Cl 2.82, O–Cl 3.48 | −0.97 | 0.10 | yes |
| whole | whole | −230.0107 | −214.5967 | −0.112 | O–H 0.96, O–H 0.96 | H–Cl 3.02, O–Cl 3.98 | 3.35 | 0.22 | yes |
| split | split | −228.5338 | −214.5967 | 1.365 | O–H 0.96 | H–Cl 1.36, O–Al 1.72 | −1.93 | 1.79 | yes |
| split | split | −227.3001 | −214.5967 | 2.599 | O–H 0.96 | H–Cl 1.35, O–Al 1.70 | −2.23 | 1.76 | yes, though still falling |
| split | split | −226.9984 | −214.5967 | 2.900 | O–H 0.98 | H–B 1.18, O–Cl 1.68 | −0.21 | 0.95 | yes |
| split | split | −226.9743 | −214.5967 | 2.924 | O–H 0.98 | H–B 1.18, O–Cl 1.68 | −0.51 | 1.18 | yes |
| split | split | −226.6484 | −214.5967 | 3.250 | O–H 0.97 | H–Cl 1.28, O–Cl 1.73 | −1.28 | 1.15 | yes |
| split | split | −226.5190 | −214.5967 | 3.380 | O–H 1.13 | H–Cl 1.47, O–Cl 2.83 | −1.78 | 0.95 | yes, though still falling |

### CO₂

| Started | Ended | Energy (eV) | E_slab (eV) | Adsorption energy (eV) | Its bonds (Å) | Closest contacts (Å) | Height (Å) | Face's largest move (Å) | Counts |
| --- | --- | --- | --- | --- | --- | --- | --- | --- | --- |
| whole | whole | −239.7523 | −214.5967 | −0.399 | C–O 1.16, C–O 1.16 | O–Cu 2.65, C–Cl 3.44 | 0.42 | 0.21 | yes |
| whole | whole | −239.7341 | −214.5967 | −0.380 | C–O 1.16, C–O 1.16 | O–Cu 2.69, C–Cu 3.30 | 0.12 | 0.17 | yes |
| whole | whole | −239.7300 | −214.5967 | −0.376 | C–O 1.16, C–O 1.16 | O–Cl 3.25, C–Cl 3.38 | −1.55 | 0.06 | yes |
| whole | whole | −239.6901 | −214.5967 | −0.336 | C–O 1.16, C–O 1.16 | O–Cl 3.24, C–Cl 3.87 | 0.35 | 0.10 | yes |
| whole | whole | −239.6780 | −214.5967 | −0.324 | C–O 1.16, C–O 1.16 | O–Cl 3.24, C–Cl 3.44 | 0.16 | 0.13 | yes |
| whole | whole | −239.6586 | −214.5967 | −0.305 | C–O 1.16, C–O 1.16 | O–Cl 3.28, C–Cl 3.42 | −0.75 | 0.08 | yes |
| whole | whole | −239.6482 | −214.5967 | −0.294 | C–O 1.16, C–O 1.16 | O–Cl 3.35, C–Cl 3.46 | −0.01 | 0.07 | yes |
| whole | whole | −239.6441 | −214.5967 | −0.290 | C–O 1.16, C–O 1.16 | C–Cl 3.45, O–Cl 3.45 | 1.69 | 0.08 | yes |
| whole | whole | −239.6288 | −214.5967 | −0.275 | C–O 1.16, C–O 1.16 | O–Cl 3.43, C–Cl 3.54 | 1.75 | 0.18 | yes |
| whole | whole | −239.6279 | −214.5967 | −0.274 | C–O 1.16, C–O 1.16 | O–Cl 3.41, C–Cl 3.47 | 0.54 | 0.12 | yes |
| whole | whole | −239.6070 | −214.5967 | −0.253 | C–O 1.16, C–O 1.16 | C–Cl 3.31, O–Cl 3.41 | 1.79 | 0.19 | yes |
| whole | whole | −239.6055 | −214.5967 | −0.252 | C–O 1.16, C–O 1.16 | O–Cl 3.47, C–Cl 3.63 | 1.37 | 0.04 | yes |
| whole | whole | −239.5861 | −214.5967 | −0.232 | C–O 1.16, C–O 1.16 | O–Cl 3.43, C–Cl 3.50 | 1.09 | 0.12 | yes |
| whole | whole | −239.5768 | −214.5967 | −0.223 | C–O 1.16, C–O 1.16 | O–Cl 3.62, C–Cl 3.64 | 3.10 | 0.06 | yes |

### CO

| Started | Ended | Energy (eV) | E_slab (eV) | Adsorption energy (eV) | Its bonds (Å) | Closest contacts (Å) | Height (Å) | Face's largest move (Å) | Counts |
| --- | --- | --- | --- | --- | --- | --- | --- | --- | --- |
| whole | whole | −231.5490 | −214.5967 | −0.913 | O–C 1.13 | C–Cu 1.82, O–Cu 2.95 | 0.17 | 1.07 | yes |
| whole | whole | −230.8584 | −214.5967 | −0.222 | O–C 1.13 | O–Cl 3.47, C–Cl 3.53 | −0.67 | 0.08 | yes |
| whole | whole | −230.8264 | −214.5967 | −0.190 | O–C 1.13 | C–Cl 3.33, O–Cl 3.76 | −1.48 | 0.06 | yes |
| whole | whole | −230.8196 | −214.5967 | −0.183 | O–C 1.12 | O–Cl 3.29, C–Cl 3.63 | −0.25 | 0.07 | yes |
| whole | whole | −230.8128 | −214.5967 | −0.177 | O–C 1.13 | C–Cl 3.53, O–Cl 3.68 | 0.35 | 0.14 | yes |
| whole | whole | −230.8052 | −214.5967 | −0.169 | O–C 1.12 | O–Cl 3.45, C–Cl 3.66 | −0.22 | 0.08 | yes |
| whole | whole | −230.7992 | −214.5967 | −0.163 | O–C 1.13 | O–Cl 4.83, C–Cl 5.90 | 3.90 | 0.15 | no: it left the face |
| whole | whole | −230.7859 | −214.5967 | −0.150 | O–C 1.13 | C–Cl 3.27, O–Cl 3.56 | 0.24 | 0.16 | yes |
| whole | whole | −230.7733 | −214.5967 | −0.137 | O–C 1.12 | O–Cu 3.35, C–Cl 3.94 | 0.25 | 0.04 | yes |
| whole | whole | −230.7538 | −214.5967 | −0.118 | O–C 1.13 | O–Cl 3.48, C–Cl 3.67 | 1.69 | 0.21 | yes |
| whole | whole | −230.7498 | −214.5967 | −0.114 | O–C 1.12 | O–Cl 3.31, C–Cl 3.47 | −0.76 | 0.04 | yes |
| whole | whole | −230.7429 | −214.5967 | −0.107 | O–C 1.13 | C–Cl 3.32, O–Cl 3.45 | 1.77 | 0.18 | yes |
| whole | whole | −230.7345 | −214.5967 | −0.098 | O–C 1.12 | O–Cl 3.44, C–Cl 3.70 | 2.36 | 0.06 | yes |
| whole | whole | −230.7307 | −214.5967 | −0.095 | O–C 1.13 | O–Cl 3.39, C–Cl 3.43 | 0.68 | 0.14 | yes |

### NH₃

| Started | Ended | Energy (eV) | E_slab (eV) | Adsorption energy (eV) | Its bonds (Å) | Closest contacts (Å) | Height (Å) | Face's largest move (Å) | Counts |
| --- | --- | --- | --- | --- | --- | --- | --- | --- | --- |
| whole | whole | −236.7387 | −214.5967 | −1.365 | N–H 1.01, N–H 1.01, N–H 1.03 | N–B 1.59, H–Cl 2.13 | 0.50 | 0.61 | yes, though still falling |
| whole | whole | −236.3762 | −214.5967 | −1.003 | N–H 1.01, N–H 1.01, N–H 1.02 | N–Cu 2.05, H–Cl 2.52 | −0.23 | 0.56 | yes |
| whole | whole | −236.3750 | −214.5967 | −1.001 | N–H 1.01, N–H 1.01, N–H 1.02 | N–Cu 2.06, H–Cu 2.53 | −0.23 | 0.50 | yes |
| whole | whole | −236.3711 | −214.5967 | −0.998 | N–H 1.01, N–H 1.01, N–H 1.02 | N–Cu 2.06, H–Cu 2.53 | −0.27 | 0.49 | yes |
| whole | whole | −235.8446 | −214.5967 | −0.471 | N–H 1.01, N–H 1.01, N–H 1.01 | H–Cl 2.59, N–Cl 3.17 | −1.96 | 0.22 | yes |
| whole | whole | −235.6882 | −214.5967 | −0.315 | N–H 1.01, N–H 1.01, N–H 1.01 | H–Cl 2.78, N–Cl 3.69 | 0.17 | 0.10 | yes |
| whole | whole | −235.6872 | −214.5967 | −0.314 | N–H 1.01, N–H 1.01, N–H 1.01 | H–Cl 2.87, N–Cl 3.42 | −0.68 | 1.58 | yes |
| whole | whole | −235.6345 | −214.5967 | −0.261 | N–H 1.01, N–H 1.01, N–H 1.01 | H–Cl 2.84, N–Cl 3.67 | 0.42 | 0.11 | yes |
| whole | whole | −235.6113 | −214.5967 | −0.238 | N–H 1.01, N–H 1.01, N–H 1.01 | H–Cl 2.87, N–Cl 3.57 | −0.47 | 0.03 | yes |
| whole | whole | −235.5999 | −214.5967 | −0.226 | N–H 1.01, N–H 1.01, N–H 1.01 | H–Cl 2.97, N–Cl 3.81 | 0.36 | 0.12 | yes |
| whole | whole | −235.5825 | −214.5967 | −0.209 | N–H 1.01, N–H 1.01, N–H 1.01 | H–Cl 3.00, N–Cl 3.97 | 0.42 | 0.08 | yes |
| whole | whole | −235.5617 | −214.5967 | −0.188 | N–H 1.01, N–H 1.01, N–H 1.01 | H–Cl 3.11, N–Cl 3.83 | 2.74 | 0.11 | yes |
| whole | whole | −235.5553 | −214.5967 | −0.182 | N–H 1.01, N–H 1.01, N–H 1.01 | H–Cl 3.34, N–Cl 3.84 | 2.10 | 0.23 | yes |
| whole | whole | −235.5460 | −214.5967 | −0.173 | N–H 1.01, N–H 1.01, N–H 1.01 | H–Cl 3.39, N–Cl 4.02 | 3.44 | 0.06 | yes |

For the most strongly bound try, NH₃, E = −236.7387 − (−214.5967) − (−20.7768) = −1.365 eV. The whole search took 4 minutes on a machine with 60 CPU cores.

## Result

| Molecule | PET-MAD (eV) | Closest contacts (Å) |
| --- | --- | --- |
| NH₃ | −1.37 or lower | N–B 1.59, H–Cl 2.13 |
| CO | −0.91 | C–Cu 1.82, O–Cu 2.95 |
| H₂O, split | −0.72 | H–Cl 1.28, O–B 1.33 |
| H₂O | −0.64 | O–Cu 2.15, H–Cl 2.37 |
| CO₂ | −0.40 | O–Cu 2.65, C–Cl 3.44 |

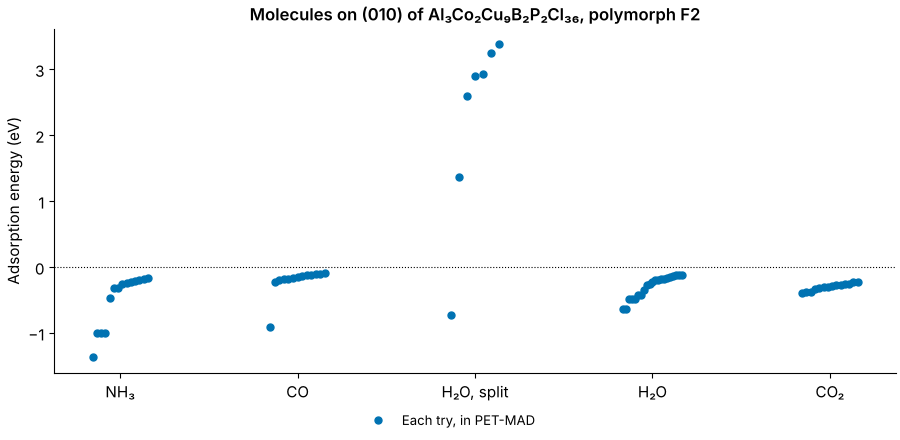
The adsorption energy at the end of each try that counts. Below zero the molecule is bound.

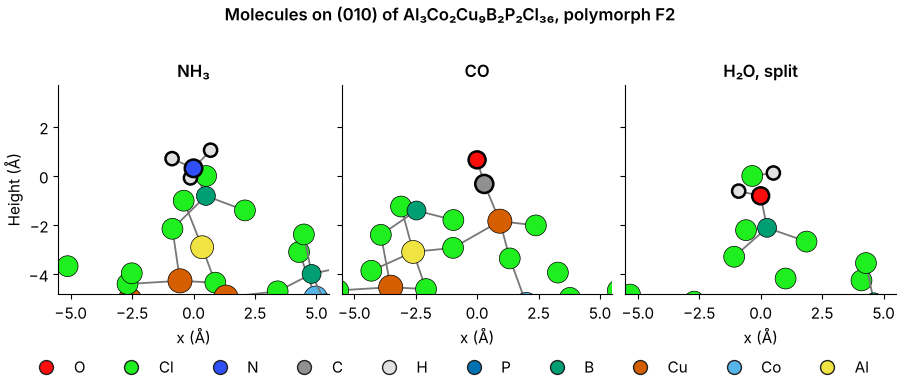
The geometries of the most strongly bound molecules in PET-MAD, seen along y, with a slice of the slab 7.2 Å deep. The molecule's atoms have heavy outlines and are drawn in front, and heights are from the face's outermost atom, which can lie outside the slice.

## Limits

These are static energies at 0 K for one molecule in each cell, with no zero-point energy or entropy. No barrier to splitting was calculated, and a search from random starts can miss the lowest site. Molecules with a spin, such as O₂, were left out, as PET-MAD has none. CO₂ was only started straight, and its lowest try stayed nearly so. Bent and bonded to the face, it might bind far more strongly. A try of CO that ended 4.8 Å from the slab still has −0.16 eV, so PET-MAD probably overbinds this molecule by about that much. The lowest try of NH₃ hadn't finished relaxing, so its energy is an upper bound in PET-MAD. Under CO an atom of the face moves 1.1 Å. Under H₂O, split, an atom of the face moves 1.8 Å. No try has a value in DFT, so these have no error bar.
